# Phonon polaritons: CeV3SbF20, polymorph S1

The nominal charges in CeV3SbF20 are Ce +3, V +4, Sb +5 and F -1.

The modes are from r²SCAN+rVV10 with a Hubbard U of 4.28 eV on Ce and 5.24 eV on V, and the response to a field from HSE06, in our DFT code. The log of the vibrations tells of the spins and the U.

Light and a polar vibration of the same frequency mix into a phonon polariton. Its wave vector is k = 2πν√ε(ν), where ε(ν) is ε∞ plus each mode's S/(ν₀² − ν²). The strengths S follow from the Born charges and the modes, and are printed in the log of the infrared spectrum.

With ε∞ of 2.359, 2.347 and 2.294 along x, y and z, and without damping, these give the following. A dash marks a negative permittivity, at which no wave travels. Only the diagonal is used, which is approximate in a crystal of this low symmetry.

| cm⁻¹ | ε xx | ε yy | ε zz | k/2π along x, y, z's fields (cm⁻¹) |
| --- | --- | --- | --- | --- |
| 15.4 | 8.39 | 8.03 | 5.26 | 45 44 35 |
| 30.4 | 8.93 | 8.51 | 5.73 | 91 89 73 |
| 45.4 | 8.42 | 8.49 | 4.61 | 132 132 98 |
| 60.4 | 9.98 | 10.33 | 5.34 | 191 194 140 |
| 75.4 | 12.70 | 10.73 | 6.24 | 269 247 188 |
| 90.4 | 8.42 | 5.89 | 4.79 | 262 219 198 |
| 105.4 | 4.89 | -4.24 | 3.81 | 233 – 206 |
| 120.4 | 1.81 | 7.28 | 5.29 | 162 325 277 |
| 135.4 | 8.86 | -76.73 | 5.58 | 403 – 320 |
| 150.4 | 12.03 | 36.53 | 6.18 | 522 909 374 |
| 165.4 | 21.12 | 2.73 | 7.81 | 760 273 462 |
| 180.4 | -1.85 | 5.65 | 7.28 | – 429 487 |
| 195.4 | -5.48 | 1.67 | 9.48 | – 253 602 |
| 210.4 | 1.98 | 3.28 | 6.20 | 296 381 524 |
| 225.4 | 5.52 | 5.61 | 0.33 | 530 534 130 |
| 240.4 | 2.62 | 12.70 | 11.28 | 389 857 807 |
| 255.4 | 8.32 | 39.13 | 6.57 | 737 1598 655 |
| 270.4 | 14.19 | 1.72 | -0.62 | 1018 354 – |
| 285.4 | -1.73 | -15.49 | -2.18 | – – – |
| 300.4 | 0.99 | 1.01 | 0.43 | 299 302 197 |
| 315.4 | 2.18 | 0.99 | 1.31 | 466 314 360 |
| 330.4 | 3.63 | 2.10 | 1.36 | 630 478 385 |
| 345.4 | 6.38 | 2.52 | 1.83 | 873 548 468 |
| 360.4 | 3.51 | 3.07 | 2.69 | 676 631 591 |
| 375.4 | 4.43 | 3.50 | 5.22 | 790 703 857 |
| 390.4 | 5.19 | 4.01 | 2.59 | 889 782 628 |
| 405.4 | 5.78 | 4.36 | 2.86 | 975 847 685 |
| 420.4 | 7.04 | 5.27 | 3.26 | 1116 965 759 |
| 435.4 | 6.15 | 3.91 | 3.62 | 1080 860 829 |
| 450.4 | 9.38 | 6.41 | 4.26 | 1380 1141 930 |
| 465.4 | 14.30 | 14.79 | 9.09 | 1760 1790 1403 |
| 480.4 | 28.34 | 8.60 | 3.29 | 2557 1409 871 |
| 495.4 | -69.17 | 15.77 | 4.78 | – 1967 1083 |
| 510.4 | 19.25 | -10.96 | 22.34 | 2240 – 2413 |
| 525.4 | 1.63 | -2.31 | 6.11 | 671 – 1299 |
| 540.4 | -8.60 | -0.37 | 1.12 | – – 571 |
| 555.4 | -3.42 | 4.11 | 5.38 | – 1127 1288 |
| 570.4 | -2.93 | -3.17 | 3.88 | – – 1124 |
| 585.4 | -1.53 | 0.36 | 11.30 | – 352 1968 |
| 600.4 | -0.88 | 0.71 | -14.34 | – 505 – |
| 615.4 | -0.23 | 2.20 | -1.26 | – 913 – |
| 630.4 | 0.23 | 3.79 | -1.90 | 303 1228 – |
| 645.4 | 0.57 | 2.98 | 0.32 | 487 1115 365 |
| 660.4 | 0.93 | -1.44 | 1.01 | 637 – 665 |
| 675.4 | 2.21 | -1.98 | 2.20 | 1003 – 1001 |
| 690.4 | 0.03 | 0.47 | 2.45 | 127 475 1081 |
| 705.4 | -1.27 | -0.89 | -0.65 | – – – |
| 720.4 | 0.89 | 1.64 | 3.91 | 680 923 1424 |
| 735.4 | 2.50 | 10.98 | 99.97 | 1163 2437 7353 |
| 750.4 | -3.96 | -6.49 | -2.35 | – – – |
| 765.4 | -0.02 | 0.13 | -0.01 | – 275 – |
| 780.4 | 0.57 | 6.99 | 0.99 | 591 2063 778 |
| 795.4 | 0.75 | -0.26 | 2.33 | 691 – 1214 |
| 810.4 | 0.89 | -0.15 | -7.97 | 766 – – |
| 825.4 | 1.04 | 0.61 | -0.28 | 842 646 – |
| 840.4 | 1.14 | 0.85 | 0.43 | 899 774 554 |
| 855.4 | 1.23 | 1.01 | 0.76 | 948 859 745 |
| 870.4 | 1.30 | 1.13 | 0.96 | 992 925 852 |
| 885.4 | 1.36 | 1.23 | 1.10 | 1033 980 929 |
| 900.4 | 1.42 | 1.31 | 1.21 | 1072 1029 992 |
| 915.4 | 1.47 | 1.38 | 1.30 | 1108 1074 1044 |
| 930.4 | 1.51 | 1.44 | 1.38 | 1143 1115 1091 |
| 945.4 | 1.55 | 1.49 | 1.44 | 1177 1154 1134 |
| 960.4 | 1.59 | 1.54 | 1.49 | 1210 1191 1174 |
| 975.4 | 1.62 | 1.58 | 1.54 | 1242 1226 1211 |
| 990.4 | 1.65 | 1.62 | 1.59 | 1274 1260 1247 |
| 1005.4 | 1.68 | 1.65 | 1.62 | 1304 1292 1281 |
| 1020.4 | 1.71 | 1.68 | 1.66 | 1334 1324 1314 |
| 1035.4 | 1.74 | 1.71 | 1.69 | 1364 1355 1346 |

Where some of the whole tensor's principal values are negative and others positive the crystal is hyperbolic, and guides light on cones. These are the ranges over which the number of negative values stays the same, leaving out those narrower than 3 cm⁻¹:

| From (cm⁻¹) | To (cm⁻¹) | Signs |
| --- | --- | --- |
| 108 | 112 | one principal value negative |
| 126 | 130 | one principal value negative |
| 135 | 143 | one principal value negative |
| 152 | 161 | one principal value negative |
| 162 | 167 | one principal value negative |
| 172 | 176 | one principal value negative |
| 177 | 182 | one principal value negative |
| 193 | 200 | one principal value negative |
| 203 | 206 | one principal value negative |
| 217 | 225 | one principal value negative |
| 227 | 231 | one principal value negative |
| 233 | 237 | one principal value negative |
| 242 | 249 | one principal value negative |
| 256 | 262 | one principal value negative |
| 267 | 270 | two negative |
| 272 | 276 | two negative |
| 276 | 283 | one principal value negative |
| 285 | 289 | one principal value negative |
| 298 | 302 | one principal value negative |
| 308 | 312 | one principal value negative |
| 468 | 473 | one principal value negative |
| 492 | 502 | one principal value negative |
| 503 | 511 | two negative |
| 511 | 525 | two negative |
| 525 | 528 | one principal value negative |
| 529 | 534 | two negative |
| 535 | 543 | two negative |
| 543 | 563 | one principal value negative |
| 563 | 581 | two negative |
| 581 | 595 | one principal value negative |
| 595 | 616 | two negative |
| 616 | 625 | one principal value negative |
| 627 | 640 | one principal value negative |
| 640 | 644 | two negative |
| 644 | 650 | one principal value negative |
| 652 | 667 | one principal value negative |
| 672 | 682 | one principal value negative |
| 682 | 689 | two negative |
| 689 | 693 | one principal value negative |
| 702 | 719 | one principal value negative |
| 736 | 747 | one principal value negative |
| 747 | 761 | two negative |
| 761 | 777 | one principal value negative |
| 782 | 800 | one principal value negative |
| 808 | 833 | one principal value negative |

A flat face binds a surface polariton near where ε rises through −1, and a small sphere resonates where it rises through −2. Taking each axis as if it were isotropic, and leaving out crossings that lie within 1 cm⁻¹ of a mode with strength along that axis:

| Axis | ε = −1 (cm⁻¹) | ε = −2 (cm⁻¹) |
| --- | --- | --- |
| x | 110, 129, 140, 164, 181, 198, 235, 265, 275, 296, 310, 350, 509, 524, 532, 561, 592, 599, 687, 706, 756 | 110, 129, 140, 163, 180, 197, 235, 265, 274, 295, 350, 509, 524, 532, 560, 579, 686, 705, 753 |
| y | 82, 89, 95, 112, 140, 169, 173, 184, 204, 253, 265, 270, 277, 432, 470, 538, 577, 596, 642, 661, 677, 685, 705, 759, 790 | 82, 88, 94, 111, 140, 168, 184, 204, 253, 265, 269, 275, 287, 470, 526, 537, 573, 642, 659, 675, 684, 704, 755, 787 |
| z | 209, 225, 228, 235, 246, 257, 270, 273, 379, 471, 514, 538, 565, 616, 633, 641, 705, 756, 819 | 209, 224, 234, 245, 270, 293, 379, 470, 513, 537, 565, 613, 630, 705, 751, 816 |

With a break of under 0.5 cm⁻¹ taken as none, the widest band in which ε is under −1 is 562.8–592.5 cm⁻¹ along x, 502.5–529.2 cm⁻¹ along y and 594.9–616.2 cm⁻¹ along z. Such a band can end within 1 cm⁻¹ of a mode, and so at a crossing that the table leaves out.

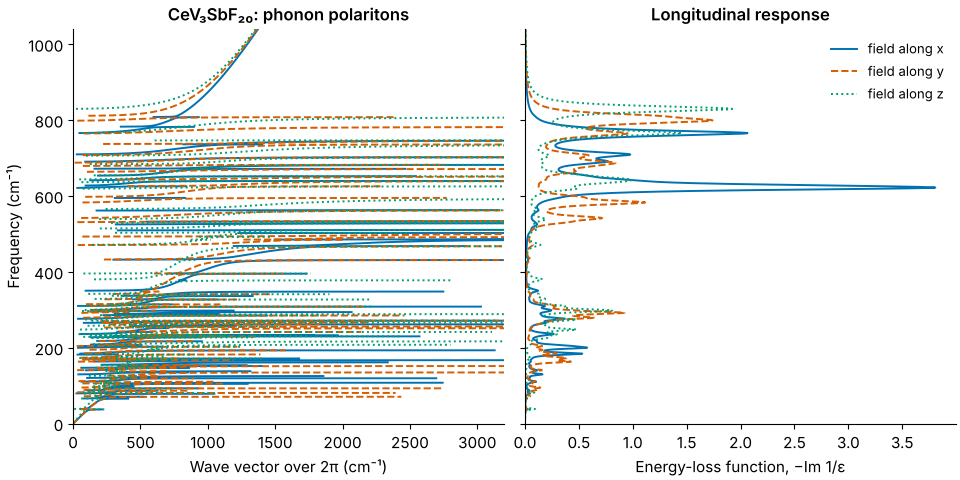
Left: the dispersion of light in polymorph S1 of CeV3SbF20, without damping, for a field along each Cartesian axis. No wave travels where a curve is missing. Right: the energy-loss function with the assumed widths, which peaks at the longitudinal frequencies.

The widest ranges over which it is hyperbolic without a break, on a grid with steps of 0.17 cm⁻¹, are 535–650, 492–534 and 736–777 cm⁻¹.
